# Absorption with the atoms in motion: MgCu2Se3O8, polymorph S2

The nominal charges in MgCu2Se3O8 are Mg +2, Cu +1, Se +4 and O -2.

## Absorption with the atoms in motion, of MgCu2Se3O8 in polymorph S2

Structure: S2 (P-1), 56 atoms

Displacing a supercell's atoms lets light drive transitions that the static crystal forbids, by momentum or by symmetry, and it shifts and smears the allowed ones. So the independent-particle spectrum of the main supercell of 168 atoms, from the calculation of the gap against temperature, is compared at rest and as displaced for 300 K. Each is VASP's, in r²SCAN+rVV10 at the held density, on a 3×3×2 mesh of 9 distinct wave vectors, with Gaussians of 0.1 eV. It is used up to 5.98 eV, within which the empty bands cover every transition. The density comes from one wave vector and the mesh need not have the crystal's symmetry, so directions that should be alike can differ a little.

### At rest

The least gap on the mesh is 1.9756 eV. VASP printed these diagonal components:

```
  frequency dependent IMAGINARY DIELECTRIC FUNCTION (independent particle, no local field effects) density-density
     E(ev)      X         Y         Z
    0.500000    0.000000    0.000000    0.000000
    0.600000    0.000000    0.000000    0.000000
    0.700000    0.000000    0.000000    0.000000
    0.800000    0.000000    0.000000    0.000000
    0.900000    0.000000    0.000000    0.000000
    1.000000    0.000000    0.000000    0.000000
    1.100000    0.000000    0.000000    0.000000
    1.200000    0.000000    0.000000    0.000000
    1.300000    0.000000    0.000000    0.000000
    1.400000    0.000000    0.000000    0.000000
    1.500000    0.000000    0.000000    0.000000
    1.600000    0.000000    0.000000    0.000000
    1.700000    0.000001    0.000004    0.000012
    1.800000    0.000190    0.000629    0.001753
    1.900000    0.006282    0.017491    0.052457
    2.000000    0.059144    0.116617    0.386184
    2.100000    0.180724    0.273688    0.921059
    2.200000    0.243089    0.350236    1.153391
    2.300000    0.215379    0.263397    0.794713
    2.400000    0.222400    0.222569    0.579883
    2.500000    0.427064    0.363122    0.901130
    2.600000    0.597642    0.493924    0.942224
    2.700000    0.663826    0.544066    0.785170
    2.800000    0.930031    0.699012    1.131930
    2.900000    1.067591    0.878914    1.505768
    3.000000    1.166265    1.142424    1.892887
    3.100000    1.437192    1.179430    2.071579
    3.200000    1.688905    1.266233    2.432744
    3.300000    2.025750    1.507898    3.059371
    3.400000    2.299950    1.744374    3.057648
    3.500000    2.359415    1.799025    2.465977
    3.600000    2.254435    1.623761    1.841531
    3.700000    2.264968    1.501564    1.616001
    3.800000    2.683336    1.546007    1.852808
    3.900000    2.836739    1.833992    2.184529
    4.000000    2.894220    1.997772    2.498370
    4.100000    2.597148    1.921759    2.597573
    4.200000    2.344124    1.795129    2.666303
    4.300000    2.278435    1.725696    2.607255
    4.400000    2.098732    1.708599    2.447751
    4.500000    1.867536    1.756603    2.595948
    4.600000    1.963299    1.888287    3.792009
    4.700000    2.164962    2.154222    4.798213
    4.800000    2.258415    2.421801    4.708713
    4.900000    2.161949    2.556097    3.998801
    5.000000    2.101598    3.004054    3.799649
    5.100000    2.179377    3.452347    3.831522
    5.200000    2.307043    3.510641    3.952747
    5.300000    2.476009    3.819385    4.035440
    5.400000    2.647848    3.716447    3.915174
    5.500000    2.685771    3.501148    3.896106
    5.600000    2.671473    3.749829    3.857311
    5.700000    2.748215    4.057013    3.903033
    5.800000    2.627676    4.110210    4.061034
    5.900000    2.551358    4.142877    4.307273
```

### At 300 K, pattern 1, forward

The least gap on the mesh is 1.1787 eV. VASP printed these diagonal components:

```
  frequency dependent IMAGINARY DIELECTRIC FUNCTION (independent particle, no local field effects) density-density
     E(ev)      X         Y         Z
    0.500000    0.000000    0.000000    0.000000
    0.600000    0.000000    0.000000    0.000000
    0.700000    0.000000    0.000000    0.000000
    0.800000    0.000000    0.000000    0.000000
    0.900000    0.000002    0.000003    0.000001
    1.000000    0.000209    0.000343    0.000210
    1.100000    0.003394    0.005669    0.005465
    1.200000    0.010996    0.018987    0.036014
    1.300000    0.040149    0.059119    0.125587
    1.400000    0.094199    0.132762    0.380746
    1.500000    0.122306    0.134297    1.092880
    1.600000    0.143599    0.184307    1.164346
    1.700000    0.197311    0.294944    0.893170
    1.800000    0.202400    0.286857    0.674907
    1.900000    0.163807    0.255952    0.495888
    2.000000    0.189555    0.313492    0.524823
    2.100000    0.266644    0.369819    0.835689
    2.200000    0.372070    0.439177    1.026806
    2.300000    0.492257    0.466302    1.065972
    2.400000    0.545048    0.515608    1.137751
    2.500000    0.670129    0.696289    1.350773
    2.600000    1.068433    0.824531    1.459991
    2.700000    1.248137    0.882962    1.493868
    2.800000    1.324734    1.033448    1.700419
    2.900000    1.594477    1.181318    1.928411
    3.000000    1.724747    1.324554    2.134659
    3.100000    1.748238    1.471880    2.056081
    3.200000    1.866303    1.543765    1.994236
    3.300000    2.019839    1.572289    2.006556
    3.400000    2.126944    1.588260    2.077780
    3.500000    2.226748    1.641070    2.144247
    3.600000    2.332527    1.664153    2.147177
    3.700000    2.470834    1.726223    2.222207
    3.800000    2.549631    1.884734    2.218915
    3.900000    2.555174    2.012499    2.215954
    4.000000    2.535594    2.030301    2.437313
    4.100000    2.462862    2.031213    2.618637
    4.200000    2.386699    2.126285    2.940986
    4.300000    2.307355    2.231886    3.685615
    4.400000    2.275336    2.146473    4.045538
    4.500000    2.313723    2.131918    3.789348
    4.600000    2.370334    2.305959    3.621369
    4.700000    2.341464    2.513449    3.739004
    4.800000    2.292979    2.751443    3.942409
    4.900000    2.310508    2.937179    4.121582
    5.000000    2.338349    3.153792    4.343597
    5.100000    2.359053    3.391367    4.335759
    5.200000    2.451531    3.629564    4.195428
    5.300000    2.546211    3.724633    4.129688
    5.400000    2.605302    3.854040    4.135958
    5.500000    2.626202    3.912710    4.221904
    5.600000    2.665339    4.060780    4.204530
    5.700000    2.729431    4.290149    4.084593
    5.800000    2.811709    4.541841    4.064091
    5.900000    2.954528    4.712460    4.223268
```

### At 300 K, pattern 1, reversed

The least gap on the mesh is 1.1716 eV. VASP printed these diagonal components:

```
  frequency dependent IMAGINARY DIELECTRIC FUNCTION (independent particle, no local field effects) density-density
     E(ev)      X         Y         Z
    0.500000    0.000000    0.000000    0.000000
    0.600000    0.000000    0.000000    0.000000
    0.700000    0.000000    0.000000    0.000000
    0.800000    0.000000    0.000000    0.000000
    0.900000    0.000001    0.000002    0.000002
    1.000000    0.000102    0.000228    0.000149
    1.100000    0.001388    0.002989    0.003300
    1.200000    0.005706    0.010010    0.072550
    1.300000    0.031636    0.045994    0.449682
    1.400000    0.056482    0.086354    0.412538
    1.500000    0.043319    0.100770    0.169137
    1.600000    0.063810    0.128701    0.337717
    1.700000    0.083544    0.140389    0.612562
    1.800000    0.139455    0.196509    0.715253
    1.900000    0.182147    0.246760    0.669855
    2.000000    0.256794    0.399987    0.893713
    2.100000    0.300684    0.507102    0.941800
    2.200000    0.298101    0.502000    0.848690
    2.300000    0.354817    0.556745    0.706961
    2.400000    0.458910    0.597636    0.713642
    2.500000    0.626799    0.668917    0.996485
    2.600000    0.789202    0.831333    1.254378
    2.700000    0.953867    1.000238    1.571910
    2.800000    1.206437    1.081309    1.788532
    2.900000    1.381229    1.136973    1.768011
    3.000000    1.459156    1.197696    1.757810
    3.100000    1.649403    1.377140    1.984787
    3.200000    1.912150    1.590415    2.169339
    3.300000    1.989047    1.664537    2.326659
    3.400000    1.935187    1.652801    2.298374
    3.500000    1.979656    1.752163    2.176857
    3.600000    2.153486    1.777624    2.310581
    3.700000    2.322318    1.715674    2.307549
    3.800000    2.339582    1.748611    2.278272
    3.900000    2.381091    1.829820    2.470863
    4.000000    2.429369    1.933714    2.806810
    4.100000    2.427622    2.041617    3.258418
    4.200000    2.493749    2.161662    3.618106
    4.300000    2.510788    2.302434    4.080363
    4.400000    2.344812    2.462376    3.895865
    4.500000    2.398116    2.572682    3.766093
    4.600000    2.445563    2.577780    3.903395
    4.700000    2.489217    2.756612    4.123035
    4.800000    2.470532    3.014381    4.263465
    4.900000    2.448077    3.020371    4.151981
    5.000000    2.503132    3.095187    4.039569
    5.100000    2.575844    3.306940    4.060383
    5.200000    2.630496    3.452137    4.047175
    5.300000    2.722784    3.696844    4.109560
    5.400000    2.737800    3.859032    4.041211
    5.500000    2.768649    3.968559    4.006757
    5.600000    2.913537    4.205046    3.917884
    5.700000    2.967309    4.419180    3.852413
    5.800000    2.962640    4.520261    3.936343
    5.900000    3.012939    4.580652    4.052891
```

### At 300 K, pattern 2, forward

The least gap on the mesh is 1.5552 eV. VASP printed these diagonal components:

```
  frequency dependent IMAGINARY DIELECTRIC FUNCTION (independent particle, no local field effects) density-density
     E(ev)      X         Y         Z
    0.500000    0.000000    0.000000    0.000000
    0.600000    0.000000    0.000000    0.000000
    0.700000    0.000000    0.000000    0.000000
    0.800000    0.000000    0.000000    0.000000
    0.900000    0.000000    0.000000    0.000000
    1.000000    0.000000    0.000000    0.000000
    1.100000    0.000000    0.000000    0.000000
    1.200000    0.000000    0.000000    0.000000
    1.300000    0.000003    0.000002    0.000001
    1.400000    0.000356    0.000248    0.000125
    1.500000    0.008443    0.006247    0.003892
    1.600000    0.049825    0.041809    0.034146
    1.700000    0.094641    0.108199    0.087048
    1.800000    0.138231    0.155748    0.135456
    1.900000    0.161666    0.160744    0.262188
    2.000000    0.182487    0.248969    0.438668
    2.100000    0.330566    0.403018    0.579674
    2.200000    0.428022    0.416605    0.808745
    2.300000    0.362452    0.483253    0.888256
    2.400000    0.403162    0.713353    0.942032
    2.500000    0.569531    0.761992    1.213519
    2.600000    0.761368    0.840037    1.500309
    2.700000    1.004368    1.002858    1.651069
    2.800000    1.173316    1.104721    1.579855
    2.900000    1.316344    1.150346    1.613510
    3.000000    1.441645    1.256570    1.827236
    3.100000    1.495721    1.459445    2.117965
    3.200000    1.642690    1.495886    2.194189
    3.300000    1.799673    1.413796    2.113205
    3.400000    2.053167    1.458880    2.147046
    3.500000    2.325344    1.575969    2.102284
    3.600000    2.399278    1.726156    1.976963
    3.700000    2.340552    1.780073    2.006832
    3.800000    2.366379    1.801026    2.098201
    3.900000    2.582830    1.867772    2.174865
    4.000000    2.745871    1.952105    2.423563
    4.100000    2.714993    1.999064    2.944302
    4.200000    2.467062    2.046921    3.190761
    4.300000    2.322320    2.041499    3.401480
    4.400000    2.303683    2.140446    3.466651
    4.500000    2.366178    2.280628    3.619718
    4.600000    2.347290    2.367855    3.960110
    4.700000    2.321321    2.506369    4.221795
    4.800000    2.379713    2.749234    4.324645
    4.900000    2.486070    2.917214    4.283741
    5.000000    2.635362    3.054861    4.220082
    5.100000    2.669571    3.219753    4.093427
    5.200000    2.573925    3.441563    4.078946
    5.300000    2.623764    3.710118    3.984691
    5.400000    2.751898    3.915343    3.875310
    5.500000    2.821757    4.160856    3.837030
    5.600000    2.818335    4.454742    4.009864
    5.700000    2.883007    4.683078    4.102401
    5.800000    2.938749    4.779329    4.196180
    5.900000    3.003266    4.867345    4.190303
```

### At 300 K, pattern 2, reversed

The least gap on the mesh is 1.2010 eV. VASP printed these diagonal components:

```
  frequency dependent IMAGINARY DIELECTRIC FUNCTION (independent particle, no local field effects) density-density
     E(ev)      X         Y         Z
    0.500000    0.000000    0.000000    0.000000
    0.600000    0.000000    0.000000    0.000000
    0.700000    0.000000    0.000000    0.000000
    0.800000    0.000000    0.000000    0.000000
    0.900000    0.000001    0.000001    0.000056
    1.000000    0.000141    0.000117    0.011271
    1.100000    0.004227    0.003479    0.324021
    1.200000    0.019062    0.015662    1.359229
    1.300000    0.027232    0.021226    0.918244
    1.400000    0.058444    0.066729    0.347737
    1.500000    0.116629    0.188969    0.519595
    1.600000    0.173274    0.265142    0.680928
    1.700000    0.195640    0.265078    0.676899
    1.800000    0.254044    0.318948    0.757495
    1.900000    0.298872    0.408652    0.773085
    2.000000    0.292391    0.447868    0.703674
    2.100000    0.308022    0.459303    0.808812
    2.200000    0.390764    0.516227    0.984238
    2.300000    0.485649    0.586715    1.034428
    2.400000    0.540687    0.676936    1.156397
    2.500000    0.703728    0.777192    1.372652
    2.600000    0.985378    0.941863    1.629554
    2.700000    1.261454    1.106378    1.752391
    2.800000    1.509660    1.201832    1.752077
    2.900000    1.553972    1.272718    1.643378
    3.000000    1.634329    1.327097    1.699505
    3.100000    1.655645    1.432864    1.856765
    3.200000    1.643079    1.559897    2.000871
    3.300000    1.703947    1.646926    2.136551
    3.400000    1.843662    1.635610    2.118577
    3.500000    2.114461    1.791669    2.187320
    3.600000    2.453298    1.979912    2.271155
    3.700000    2.665739    1.990007    2.291814
    3.800000    2.699191    2.004370    2.422317
    3.900000    2.712238    2.002227    2.648667
    4.000000    2.642934    2.028768    2.885235
    4.100000    2.530901    2.153467    3.084438
    4.200000    2.525765    2.220800    3.504704
    4.300000    2.473064    2.215681    4.093138
    4.400000    2.335873    2.334177    4.229922
    4.500000    2.319668    2.509784    4.039282
    4.600000    2.313793    2.638073    3.881487
    4.700000    2.312731    2.768664    3.999770
    4.800000    2.421607    2.999375    4.189847
    4.900000    2.519657    3.196694    3.994521
    5.000000    2.466369    3.328640    3.935572
    5.100000    2.445106    3.377416    3.998757
    5.200000    2.525565    3.387893    4.033887
    5.300000    2.657949    3.552348    4.064597
    5.400000    2.782926    3.708615    4.087237
    5.500000    2.838209    3.806940    4.064559
    5.600000    2.938766    3.912394    4.150864
    5.700000    2.947345    4.068527    4.275371
    5.800000    2.971700    4.337786    4.348126
    5.900000    3.056054    4.586432    4.388581
```

### The onset and the weight

VASP's data file has the same curves more finely. Averaged over the three directions, over steps of 0.02 eV, and over each pair of arrangements, they are:

```
E (eV), at rest, pattern 1, pattern 2
0.94 0.0000 0.0000 0.0001
0.96 0.0000 0.0000 0.0003
0.98 0.0000 0.0001 0.0008
1.00 0.0000 0.0002 0.0020
1.02 0.0000 0.0004 0.0045
1.04 0.0000 0.0008 0.0095
1.06 0.0000 0.0014 0.0186
1.08 0.0000 0.0024 0.0335
1.10 0.0000 0.0037 0.0558
1.12 0.0000 0.0056 0.0863
1.14 0.0000 0.0083 0.1236
1.16 0.0000 0.0121 0.1642
1.18 0.0000 0.0176 0.2023
1.20 0.0000 0.0260 0.2314
1.22 0.0000 0.0380 0.2459
1.24 0.0000 0.0546 0.2432
1.26 0.0000 0.0756 0.2247
1.28 0.0000 0.0999 0.1952
1.30 0.0000 0.1252 0.1612
1.32 0.0000 0.1485 0.1292
1.34 0.0000 0.1671 0.1037
1.36 0.0000 0.1800 0.0871
1.38 0.0000 0.1880 0.0793
1.40 0.0000 0.1939 0.0793
1.42 0.0000 0.2014 0.0854
1.44 0.0000 0.2134 0.0960
1.46 0.0000 0.2310 0.1095
1.48 0.0000 0.2532 0.1248
1.50 0.0000 0.2770 0.1406
1.52 0.0000 0.2988 0.1562
1.54 0.0000 0.3159 0.1710
1.56 0.0000 0.3271 0.1845
1.58 0.0000 0.3334 0.1968
1.60 0.0000 0.3371 0.2074
1.62 0.0000 0.3407 0.2163
1.64 0.0000 0.3460 0.2233
1.66 0.0000 0.3534 0.2287
1.68 0.0000 0.3620 0.2332
1.70 0.0000 0.3702 0.2380
1.72 0.0000 0.3763 0.2444
1.74 0.0001 0.3794 0.2533
1.76 0.0002 0.3790 0.2649
1.78 0.0004 0.3755 0.2786
1.80 0.0009 0.3691 0.2933
1.82 0.0020 0.3607 0.3073
1.84 0.0041 0.3513 0.3196
1.86 0.0080 0.3426 0.3297
1.88 0.0148 0.3368 0.3376
1.90 0.0258 0.3362 0.3442
1.92 0.0426 0.3425 0.3504
1.94 0.0666 0.3565 0.3572
1.96 0.0989 0.3772 0.3651
1.98 0.1396 0.4025 0.3745
2.00 0.1877 0.4297 0.3858
2.02 0.2412 0.4564 0.3993
2.04 0.2976 0.4808 0.4154
2.06 0.3541 0.5023 0.4345
2.08 0.4083 0.5209 0.4568
2.10 0.4581 0.5368 0.4816
2.12 0.5019 0.5502 0.5077
2.14 0.5381 0.5611 0.5332
2.16 0.5646 0.5696 0.5563
2.18 0.5796 0.5761 0.5755
2.20 0.5813 0.5811 0.5905
2.22 0.5692 0.5856 0.6019
2.24 0.5442 0.5901 0.6110
2.26 0.5088 0.5952 0.6194
2.28 0.4674 0.6009 0.6288
2.30 0.4247 0.6072 0.6403
2.32 0.3859 0.6141 0.6545
2.34 0.3552 0.6219 0.6716
2.36 0.3363 0.6317 0.6915
2.38 0.3317 0.6445 0.7140
2.40 0.3426 0.6618 0.7389
2.42 0.3687 0.6847 0.7660
2.44 0.4080 0.7141 0.7955
2.46 0.4569 0.7497 0.8276
2.48 0.5106 0.7906 0.8624
2.50 0.5634 0.8350 0.8999
2.52 0.6100 0.8804 0.9399
2.54 0.6462 0.9245 0.9818
2.56 0.6693 0.9658 1.0246
2.58 0.6791 1.0035 1.0674
2.60 0.6774 1.0378 1.1097
2.62 0.6682 1.0695 1.1508
2.64 0.6567 1.0998 1.1904
2.66 0.6490 1.1298 1.2283
2.68 0.6505 1.1604 1.2638
2.70 0.6653 1.1919 1.2962
2.72 0.6954 1.2244 1.3244
2.74 0.7400 1.2577 1.3475
2.76 0.7957 1.2910 1.3653
2.78 0.8576 1.3238 1.3780
2.80 0.9200 1.3557 1.3868
2.82 0.9780 1.3867 1.3931
2.84 1.0289 1.4165 1.3987
2.86 1.0727 1.4452 1.4052
2.88 1.1121 1.4725 1.4137
2.90 1.1510 1.4983 1.4253
2.92 1.1932 1.5220 1.4402
2.94 1.2409 1.5436 1.4585
2.96 1.2934 1.5632 1.4801
2.98 1.3479 1.5816 1.5045
3.00 1.4001 1.5998 1.5312
3.02 1.4463 1.6189 1.5594
3.04 1.4843 1.6398 1.5882
3.06 1.5144 1.6628 1.6168
3.08 1.5393 1.6879 1.6442
3.10 1.5629 1.7146 1.6696
3.12 1.5898 1.7422 1.6924
3.14 1.6241 1.7699 1.7123
3.16 1.6691 1.7968 1.7293
3.18 1.7266 1.8222 1.7437
3.20 1.7966 1.8459 1.7560
3.22 1.8764 1.8675 1.7667
3.24 1.9616 1.8870 1.7763
3.26 2.0466 1.9041 1.7851
3.28 2.1263 1.9184 1.7937
3.30 2.1970 1.9296 1.8024
3.32 2.2564 1.9375 1.8121
3.34 2.3036 1.9421 1.8235
3.36 2.3380 1.9444 1.8377
3.38 2.3592 1.9454 1.8553
3.40 2.3664 1.9467 1.8764
3.42 2.3593 1.9494 1.9008
3.44 2.3382 1.9547 1.9278
3.46 2.3044 1.9629 1.9567
3.48 2.2602 1.9737 1.9864
3.50 2.2078 1.9869 2.0161
3.52 2.1496 2.0016 2.0448
3.54 2.0880 2.0172 2.0716
3.56 2.0253 2.0331 2.0958
3.58 1.9640 2.0489 2.1168
3.60 1.9071 2.0642 2.1342
3.62 1.8578 2.0788 2.1481
3.64 1.8195 2.0925 2.1588
3.66 1.7951 2.1052 2.1668
3.68 1.7867 2.1168 2.1733
3.70 1.7952 2.1274 2.1792
3.72 1.8202 2.1370 2.1857
3.74 1.8596 2.1457 2.1937
3.76 1.9102 2.1537 2.2039
3.78 1.9676 2.1616 2.2167
3.80 2.0273 2.1700 2.2321
3.82 2.0855 2.1798 2.2495
3.84 2.1400 2.1918 2.2687
3.86 2.1906 2.2066 2.2889
3.88 2.2384 2.2242 2.3099
3.90 2.2851 2.2444 2.3315
3.92 2.3311 2.2664 2.3534
3.94 2.3754 2.2896 2.3758
3.96 2.4147 2.3136 2.3988
3.98 2.4450 2.3379 2.4223
4.00 2.4625 2.3622 2.4465
4.02 2.4655 2.3861 2.4713
4.04 2.4545 2.4094 2.4967
4.06 2.4323 2.4316 2.5222
4.08 2.4034 2.4528 2.5473
4.10 2.3723 2.4734 2.5711
4.12 2.3427 2.4947 2.5927
4.14 2.3171 2.5184 2.6118
4.16 2.2965 2.5464 2.6286
4.18 2.2807 2.5806 2.6440
4.20 2.2686 2.6217 2.6594
4.22 2.2586 2.6690 2.6763
4.24 2.2485 2.7200 2.6952
4.26 2.2367 2.7707 2.7161
4.28 2.2218 2.8163 2.7376
4.30 2.2036 2.8523 2.7577
4.32 2.1823 2.8759 2.7745
4.34 2.1589 2.8863 2.7867
4.36 2.1342 2.8852 2.7945
4.38 2.1093 2.8756 2.7988
4.40 2.0852 2.8617 2.8019
4.42 2.0634 2.8474 2.8061
4.44 2.0469 2.8358 2.8134
4.46 2.0398 2.8287 2.8246
4.48 2.0473 2.8266 2.8393
4.50 2.0749 2.8288 2.8559
4.52 2.1265 2.8342 2.8724
4.54 2.2036 2.8414 2.8870
4.56 2.3039 2.8497 2.8990
4.58 2.4215 2.8593 2.9089
4.60 2.5478 2.8710 2.9182
4.62 2.6730 2.8861 2.9292
4.64 2.7888 2.9060 2.9442
4.66 2.8892 2.9312 2.9646
4.68 2.9722 2.9610 2.9908
4.70 3.0382 2.9938 3.0220
4.72 3.0886 3.0273 3.0562
4.74 3.1239 3.0586 3.0910
4.76 3.1435 3.0855 3.1240
4.78 3.1453 3.1067 3.1531
4.80 3.1285 3.1222 3.1770
4.82 3.0944 3.1330 3.1955
4.84 3.0476 3.1409 3.2089
4.86 2.9952 3.1478 3.2187
4.88 2.9456 3.1555 3.2262
4.90 2.9067 3.1651 3.2330
4.92 2.8842 3.1770 3.2401
4.94 2.8808 3.1913 3.2480
4.96 2.8962 3.2078 3.2565
4.98 2.9272 3.2260 3.2651
5.00 2.9687 3.2457 3.2734
5.02 3.0150 3.2661 3.2808
5.04 3.0604 3.2865 3.2871
5.06 3.1001 3.3058 3.2922
5.08 3.1314 3.3231 3.2966
5.10 3.1540 3.3381 3.3007
5.12 3.1699 3.3509 3.3053
5.14 3.1836 3.3624 3.3111
5.16 3.2001 3.3739 3.3186
5.18 3.2240 3.3866 3.3283
5.20 3.2573 3.4012 3.3404
5.22 3.2988 3.4177 3.3550
5.24 3.3439 3.4356 3.3719
5.26 3.3865 3.4540 3.3908
5.28 3.4206 3.4718 3.4111
5.30 3.4428 3.4882 3.4322
5.32 3.4526 3.5026 3.4531
5.34 3.4523 3.5147 3.4729
5.36 3.4458 3.5246 3.4908
5.38 3.4365 3.5324 3.5065
5.40 3.4265 3.5389 3.5201
5.42 3.4159 3.5450 3.5324
5.44 3.4040 3.5519 3.5443
5.46 3.3902 3.5605 3.5569
5.48 3.3750 3.5712 3.5713
5.50 3.3613 3.5842 3.5884
5.52 3.3529 3.5990 3.6088
5.54 3.3537 3.6148 3.6323
5.56 3.3666 3.6307 3.6584
5.58 3.3918 3.6463 3.6862
5.60 3.4265 3.6611 3.7141
5.62 3.4657 3.6751 3.7408
5.64 3.5035 3.6883 3.7654
5.66 3.5347 3.7006 3.7876
5.68 3.5564 3.7123 3.8077
5.70 3.5690 3.7239 3.8266
5.72 3.5752 3.7361 3.8453
5.74 3.5789 3.7498 3.8646
5.76 3.5835 3.7660 3.8851
5.78 3.5905 3.7849 3.9066
5.80 3.5997 3.8063 3.9286
5.82 3.6096 3.8294 3.9502
5.84 3.6195 3.8534 3.9703
5.86 3.6302 3.8772 3.9881
5.88 3.6450 3.9004 4.0031
5.90 3.6680 3.9228 4.0152
5.92 3.7027 3.9444 4.0245
5.94 3.7503 3.9656 4.0318
```

Each is summed from zero, a row standing for 0.01 eV on either side, and the table gives the photon energy by which the area reaches each value. Areas are used since the mesh leaves spikes in the curve itself.

| Area under ε₂ from zero (eV) | Reached at rest by (eV) | At 300 K, pattern 1 (eV) | At 300 K, pattern 2 (eV) | Shift (meV) |
| --- | --- | --- | --- | --- |
| 0.01 | 2.000 | 1.314 | 1.170 | −758 ± 72 |
| 0.03 | 2.071 | 1.425 | 1.257 | −730 ± 84 |
| 0.1 | 2.206 | 1.660 | 1.702 | −525 ± 21 |
| 0.3 | 2.611 | 2.149 | 2.215 | −429 ± 33 |
| 1 | 3.210 | 2.899 | 2.901 | −310 ± 1 |
| 3 | 4.134 | 3.932 | 3.940 | −198 ± 4 |

The area in each window, in eV, shows how the motion changes the absorption there.

| Window (eV) | At rest | At 300 K |
| --- | --- | --- |
| 1.0 to 1.5 | 0.0000 | 0.0535 ± 0.0058 |
| 1.5 to 2.0 | 0.0100 | 0.1556 ± 0.0208 |
| 2.0 to 2.5 | 0.2182 | 0.3048 ± 0.0036 |
| 2.5 to 3.0 | 0.4396 | 0.6375 ± 0.0063 |
| 3.0 to 3.5 | 0.9770 | 0.9054 ± 0.0177 |
| 3.5 to 4.0 | 1.0323 | 1.0943 ± 0.0167 |
| 4.0 to 4.5 | 1.1188 | 1.3428 ± 0.0016 |
| 4.5 to 5.0 | 1.4139 | 1.5301 ± 0.0118 |
| 5.0 to 5.5 | 1.6470 | 1.7102 ± 0.0082 |

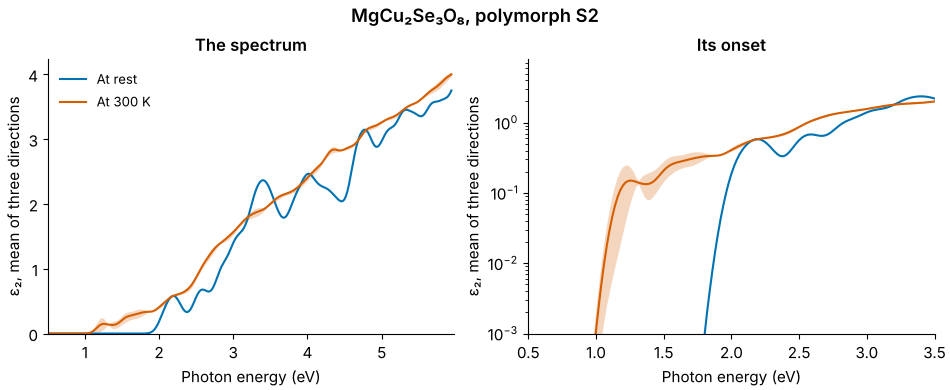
The imaginary part of the permittivity in a supercell of 168 atoms, at rest and displaced as at 300 K, on a linear and a logarithmic scale. The shading spans the two pairs of arrangements. Both curves have the same Gaussian smearing of 0.1 eV.

### Limits

The mesh's least gap at rest is 1.98 eV, against 1.98 eV at the wave vectors where the gap's shift is followed. A mesh this coarse can leave false peaks in either curve, and no finer one was tried.

The smallest areas can follow the smearing's tail and each arrangement's outermost levels, whose least gaps on the mesh are 1.18, 1.17, 1.56 and 1.20 eV. Those depend on the supercell's size, so these shifts aren't the gap's.

Electrons and holes don't interact, the gap is that of r²SCAN+rVV10, and spin–orbit coupling, thermal expansion and polar waves longer than the supercell are left out.

The bars are half the difference between two pairs of arrangements, and at least one in the last digit. They cover sampling alone, and two pairs can agree by chance.

The displacements are those of PET-MAD's harmonic phonons, and DFT's restoring work on them is 1.07 times the harmonic one.

### Wall time and hardware

VASP, r²SCAN+rVV10, self-consistent density and optical spectrum of a supercell of 168 atoms: a median of 77 min of wall time each (65 to 82 over 5 runs, to the nearest minute), on 60 virtual x86-64 CPUs of shared hosts, with one rank on each or on every other one
